# Raman spectra of a single crystal: FrMnCl3, polymorph S46

The nominal charges in FrMnCl3 are Fr +1, Mn +2 and Cl -1.

The modes are from r²SCAN+rVV10 with a Hubbard U of 2.74 eV on Mn, and the response to a field from HSE06, in our DFT code. The log of the vibrations tells of the spins and the U.

A single crystal shows a mode's Raman tensor entry by entry. With the laser polarised along i and the analyser along j, a line's area goes as the square of the entry ij, summed over a degenerate mode's partners, times (ν₀ − ν)⁴ (n + 1)/ν, as in a powder. So turning the crystal sorts the lines by symmetry. The tensors are those calculated for the Raman spectrum, in the Cartesian axes of the relaxed cell, and are printed in its log.

The largest area is that of the mode at 252 cm⁻¹ (A1g) in the geometry xx, where the squared entry is 1.1755 Å⁴/amu. With that as 100, at 532 nm and 300 K, the areas are:

| cm⁻¹ | Symmetry | xx | yy | zz | yz | xz | xy |
| --- | --- | --- | --- | --- | --- | --- | --- |
| 43.4 | E2g | 25.7 | 25.7 | 0.0 | 0.0 | 0.0 | 25.7 |
| 122.3 | E1g | 0.0 | 0.0 | 0.0 | 13.5 | 13.5 | 0.0 |
| 130.1 | E2g | 26.7 | 26.7 | 0.0 | 0.0 | 0.0 | 26.7 |
| 179.8 | E2g | 41.7 | 41.7 | 0.0 | 0.0 | 0.0 | 41.7 |
| 252.4 | A1g | 100.0 | 100.0 | 3.3 | 0.0 | 0.0 | 0.0 |

The Raman tensors are static ones, which hold for a laser well below the crystal's electronic transitions. The laser's 2.33 eV is 2.62 eV below the smallest calculated gap. A band gap doesn't give the energies of any transitions within the d shell of Mn, which can lie below it. One near the laser's energy could change the lines' strengths.

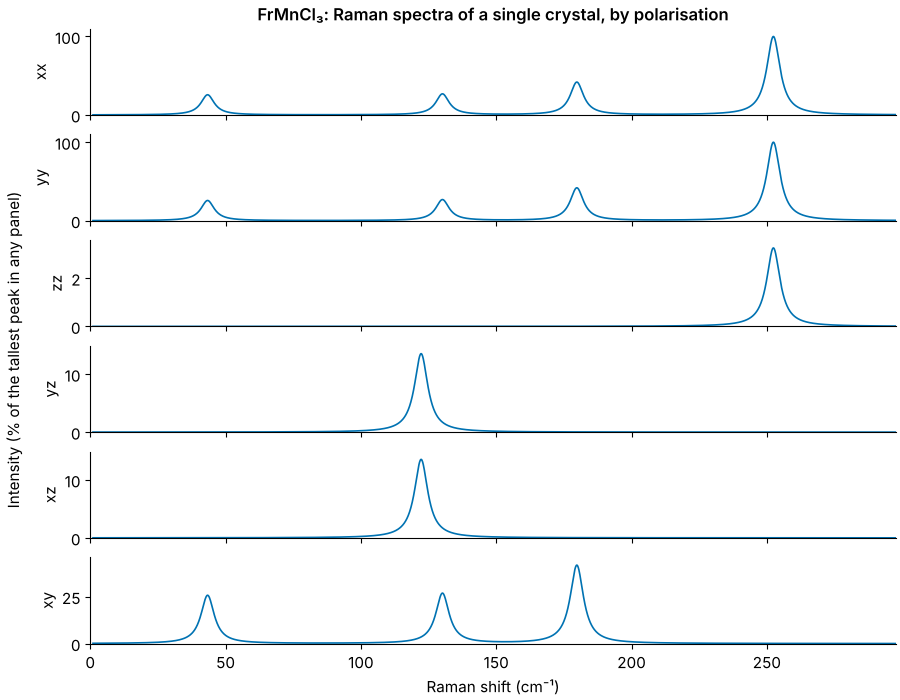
The Raman spectra of a single crystal of polymorph S46 of FrMnCl3 at 532 nm and 300 K, with resonance left out. Each panel's two letters are the Cartesian axes along which the incoming and the scattered light are polarised, and each has its own scale. Lines are drawn 6 cm⁻¹ wide.
